# Local structure and the atoms' vibrations: La2CeZn3Pb3Br21, polymorph F1

The nominal charges in La2CeZn3Pb3Br21 are La +3, Ce +3, Zn +2, Pb +2 and Br -1.

The phonons here are calculated in the learned interatomic potential that was used for the structure search.

Total scattering and X-ray absorption fine structure see distances between atoms, blurred by vibration. Neighbours tend to move together, so the blur is less than their separate motions would give. For two atoms joined by the unit vector d, the mean square relative displacement is σ² = d·U₁·d + d·U₂·d − 2⟨(d·u₁)(d·u₂)⟩, where U is an atom's own mean square displacement and the last term is summed over all the phonons with their phases.

Polymorph F1's values are those of ordering F1-1 (P1, 60 atoms) alone. It stands for 99% of the weight at 300 K, which is its own and that of any other orderings that weren't calculated and are assigned to it. It is periodic, so disorder among the sites isn't included.

## Polymorph F1

The phonons are the learned potential's, from a supercell of 1380 atoms and a mesh of 8×6×6 wave vectors. Distances are those of its static structure, with no thermal expansion.

### Near contacts

Each row is a set of contacts that symmetry makes equal, in the first shell of its two elements. Two elements are listed if their shortest distance is within 1.25 times the larger of their nearest-neighbour distances. A shell ends at the widest gap in their distances that begins within 1.35 times the shortest. σ² is in Å². The last column is the share of the two atoms' separate motion at 300 K that their moving together removes.

| Pair | Length (Å) | In the primitive cell | σ² at 20 K | σ² at 100 K | σ² at 200 K | σ² at 300 K | σ² at 450 K | σ² at 600 K | Correlation |
| --- | --- | --- | --- | --- | --- | --- | --- | --- | --- |
| Zn–Br | 2.357 | 1 | 0.0020 | 0.0022 | 0.0030 | 0.0040 | 0.0058 | 0.0075 | 89% |
| Zn–Br | 2.357 | 1 | 0.0020 | 0.0022 | 0.0030 | 0.0040 | 0.0058 | 0.0075 | 89% |
| Zn–Br | 2.358 | 1 | 0.0020 | 0.0022 | 0.0030 | 0.0041 | 0.0058 | 0.0076 | 89% |
| Zn–Br | 2.378 | 1 | 0.0021 | 0.0024 | 0.0034 | 0.0046 | 0.0066 | 0.0087 | 88% |
| Zn–Br | 2.378 | 1 | 0.0021 | 0.0024 | 0.0034 | 0.0046 | 0.0066 | 0.0086 | 88% |
| Zn–Br | 2.379 | 1 | 0.0021 | 0.0024 | 0.0034 | 0.0046 | 0.0066 | 0.0087 | 88% |
| Zn–Br | 2.392 | 1 | 0.0022 | 0.0025 | 0.0035 | 0.0049 | 0.0070 | 0.0092 | 89% |
| Zn–Br | 2.393 | 1 | 0.0022 | 0.0025 | 0.0036 | 0.0049 | 0.0070 | 0.0092 | 89% |
| Zn–Br | 2.393 | 1 | 0.0022 | 0.0025 | 0.0036 | 0.0049 | 0.0070 | 0.0092 | 89% |
| Zn–Br | 2.418 | 1 | 0.0023 | 0.0028 | 0.0041 | 0.0057 | 0.0082 | 0.0108 | 86% |
| Zn–Br | 2.419 | 1 | 0.0023 | 0.0028 | 0.0041 | 0.0057 | 0.0083 | 0.0109 | 86% |
| Zn–Br | 2.423 | 1 | 0.0024 | 0.0028 | 0.0042 | 0.0059 | 0.0085 | 0.0112 | 86% |
| Zn–Br | 2.436 | 1 | 0.0024 | 0.0028 | 0.0043 | 0.0059 | 0.0086 | 0.0113 | 79% |
| Zn–Br | 2.436 | 1 | 0.0024 | 0.0028 | 0.0043 | 0.0059 | 0.0086 | 0.0113 | 79% |
| Zn–Br | 2.440 | 1 | 0.0024 | 0.0029 | 0.0043 | 0.0061 | 0.0088 | 0.0116 | 78% |
| Zn–Br | 2.465 | 1 | 0.0027 | 0.0033 | 0.0051 | 0.0072 | 0.0105 | 0.0138 | 80% |
| Zn–Br | 2.465 | 1 | 0.0027 | 0.0033 | 0.0051 | 0.0072 | 0.0104 | 0.0138 | 81% |
| Zn–Br | 2.467 | 1 | 0.0027 | 0.0033 | 0.0051 | 0.0073 | 0.0106 | 0.0139 | 80% |
| Zn–Br | 2.499 | 1 | 0.0029 | 0.0037 | 0.0059 | 0.0085 | 0.0124 | 0.0163 | 80% |
| Zn–Br | 2.502 | 1 | 0.0029 | 0.0038 | 0.0060 | 0.0086 | 0.0125 | 0.0166 | 80% |
| Zn–Br | 2.505 | 1 | 0.0029 | 0.0038 | 0.0061 | 0.0087 | 0.0128 | 0.0169 | 80% |
| Zn–Br | 2.515 | 1 | 0.0030 | 0.0041 | 0.0068 | 0.0097 | 0.0142 | 0.0188 | 81% |
| Zn–Br | 2.519 | 1 | 0.0031 | 0.0042 | 0.0069 | 0.0098 | 0.0144 | 0.0191 | 81% |
| Zn–Br | 2.519 | 1 | 0.0031 | 0.0042 | 0.0068 | 0.0098 | 0.0144 | 0.0191 | 81% |
| La–Br | 2.944 | 1 | 0.0022 | 0.0030 | 0.0049 | 0.0070 | 0.0102 | 0.0135 | 78% |
| La–Br | 2.945 | 1 | 0.0022 | 0.0030 | 0.0049 | 0.0070 | 0.0103 | 0.0136 | 78% |
| La–Br | 2.946 | 1 | 0.0022 | 0.0029 | 0.0048 | 0.0069 | 0.0101 | 0.0134 | 77% |
| La–Br | 2.946 | 1 | 0.0022 | 0.0030 | 0.0048 | 0.0069 | 0.0101 | 0.0134 | 77% |
| La–Br | 2.955 | 1 | 0.0023 | 0.0031 | 0.0051 | 0.0073 | 0.0108 | 0.0142 | 76% |
| La–Br | 2.965 | 1 | 0.0023 | 0.0031 | 0.0052 | 0.0074 | 0.0109 | 0.0145 | 76% |
| La–Br | 2.974 | 1 | 0.0024 | 0.0034 | 0.0056 | 0.0081 | 0.0119 | 0.0158 | 74% |
| La–Br | 2.975 | 1 | 0.0024 | 0.0034 | 0.0056 | 0.0081 | 0.0120 | 0.0159 | 74% |
| La–Br | 2.986 | 1 | 0.0024 | 0.0034 | 0.0056 | 0.0081 | 0.0119 | 0.0158 | 74% |
| La–Br | 2.990 | 1 | 0.0024 | 0.0034 | 0.0057 | 0.0082 | 0.0120 | 0.0159 | 74% |
| La–Br | 3.010 | 1 | 0.0024 | 0.0035 | 0.0058 | 0.0084 | 0.0124 | 0.0164 | 72% |
| La–Br | 3.011 | 1 | 0.0024 | 0.0035 | 0.0058 | 0.0084 | 0.0124 | 0.0165 | 72% |
| La–Br | 3.041 | 1 | 0.0025 | 0.0036 | 0.0061 | 0.0089 | 0.0131 | 0.0174 | 69% |
| La–Br | 3.042 | 1 | 0.0025 | 0.0037 | 0.0062 | 0.0090 | 0.0133 | 0.0177 | 70% |
| La–Br | 3.043 | 1 | 0.0025 | 0.0037 | 0.0062 | 0.0090 | 0.0132 | 0.0176 | 69% |
| La–Br | 3.044 | 1 | 0.0025 | 0.0037 | 0.0063 | 0.0091 | 0.0134 | 0.0177 | 69% |
| La–Br | 3.047 | 1 | 0.0025 | 0.0037 | 0.0063 | 0.0091 | 0.0134 | 0.0178 | 71% |
| La–Br | 3.048 | 1 | 0.0025 | 0.0037 | 0.0063 | 0.0091 | 0.0134 | 0.0178 | 71% |
| La–Br | 3.052 | 1 | 0.0025 | 0.0037 | 0.0062 | 0.0090 | 0.0134 | 0.0177 | 69% |
| La–Br | 3.054 | 1 | 0.0026 | 0.0037 | 0.0063 | 0.0091 | 0.0135 | 0.0179 | 69% |
| La–Br | 3.060 | 1 | 0.0025 | 0.0037 | 0.0063 | 0.0091 | 0.0134 | 0.0178 | 69% |
| La–Br | 3.061 | 1 | 0.0026 | 0.0038 | 0.0064 | 0.0093 | 0.0138 | 0.0183 | 67% |
| La–Br | 3.063 | 1 | 0.0026 | 0.0038 | 0.0065 | 0.0094 | 0.0139 | 0.0184 | 67% |
| La–Br | 3.063 | 1 | 0.0026 | 0.0037 | 0.0064 | 0.0092 | 0.0136 | 0.0181 | 69% |
| La–Br | 3.087 | 1 | 0.0027 | 0.0043 | 0.0074 | 0.0108 | 0.0160 | 0.0212 | 66% |
| La–Br | 3.087 | 1 | 0.0027 | 0.0043 | 0.0074 | 0.0108 | 0.0160 | 0.0213 | 66% |
| La–Br | 3.157 | 1 | 0.0032 | 0.0055 | 0.0098 | 0.0144 | 0.0214 | 0.0284 | 49% |
| La–Br | 3.166 | 1 | 0.0032 | 0.0057 | 0.0102 | 0.0150 | 0.0222 | 0.0295 | 48% |
| La–Br | 3.253 | 1 | 0.0034 | 0.0060 | 0.0109 | 0.0161 | 0.0239 | 0.0318 | 48% |
| La–Br | 3.254 | 1 | 0.0034 | 0.0061 | 0.0111 | 0.0163 | 0.0242 | 0.0321 | 48% |
| La–Br | 3.414 | 1 | 0.0051 | 0.0127 | 0.0242 | 0.0360 | 0.0537 | 0.0715 | 8% |
| La–Br | 3.427 | 1 | 0.0052 | 0.0131 | 0.0251 | 0.0374 | 0.0559 | 0.0744 | 5% |
| Ce–Br | 2.918 | 1 | 0.0022 | 0.0030 | 0.0049 | 0.0071 | 0.0104 | 0.0137 | 78% |
| Ce–Br | 2.918 | 1 | 0.0022 | 0.0030 | 0.0049 | 0.0070 | 0.0103 | 0.0136 | 77% |
| Ce–Br | 2.938 | 1 | 0.0023 | 0.0032 | 0.0052 | 0.0076 | 0.0111 | 0.0147 | 75% |
| Ce–Br | 2.939 | 1 | 0.0024 | 0.0033 | 0.0056 | 0.0080 | 0.0118 | 0.0157 | 75% |
| Ce–Br | 2.961 | 1 | 0.0024 | 0.0034 | 0.0057 | 0.0082 | 0.0121 | 0.0160 | 74% |
| Ce–Br | 2.989 | 1 | 0.0025 | 0.0036 | 0.0060 | 0.0087 | 0.0128 | 0.0170 | 71% |
| Ce–Br | 3.018 | 1 | 0.0025 | 0.0037 | 0.0063 | 0.0092 | 0.0135 | 0.0179 | 68% |
| Ce–Br | 3.023 | 1 | 0.0026 | 0.0038 | 0.0065 | 0.0094 | 0.0139 | 0.0184 | 69% |
| Ce–Br | 3.025 | 1 | 0.0026 | 0.0038 | 0.0065 | 0.0094 | 0.0139 | 0.0185 | 70% |
| Ce–Br | 3.029 | 1 | 0.0026 | 0.0038 | 0.0064 | 0.0093 | 0.0138 | 0.0183 | 68% |
| Ce–Br | 3.043 | 1 | 0.0026 | 0.0039 | 0.0068 | 0.0098 | 0.0146 | 0.0193 | 67% |
| Ce–Br | 3.043 | 1 | 0.0026 | 0.0038 | 0.0065 | 0.0095 | 0.0140 | 0.0186 | 68% |
| Ce–Br | 3.065 | 1 | 0.0028 | 0.0045 | 0.0078 | 0.0114 | 0.0169 | 0.0225 | 66% |
| Ce–Br | 3.138 | 1 | 0.0033 | 0.0058 | 0.0105 | 0.0154 | 0.0229 | 0.0305 | 47% |
| Ce–Br | 3.255 | 1 | 0.0036 | 0.0069 | 0.0126 | 0.0185 | 0.0276 | 0.0367 | 43% |
| Ce–Br | 3.448 | 1 | 0.0061 | 0.0169 | 0.0326 | 0.0485 | 0.0726 | 0.0967 | −7% |
| Pb–Br | 2.834 | 1 | 0.0022 | 0.0033 | 0.0056 | 0.0081 | 0.0119 | 0.0158 | 86% |
| Pb–Br | 2.835 | 1 | 0.0022 | 0.0033 | 0.0056 | 0.0081 | 0.0120 | 0.0158 | 86% |
| Pb–Br | 2.837 | 1 | 0.0023 | 0.0034 | 0.0059 | 0.0085 | 0.0126 | 0.0167 | 79% |
| Pb–Br | 2.838 | 1 | 0.0023 | 0.0034 | 0.0059 | 0.0085 | 0.0126 | 0.0167 | 79% |
| Pb–Br | 2.846 | 1 | 0.0023 | 0.0035 | 0.0061 | 0.0089 | 0.0131 | 0.0174 | 78% |
| Pb–Br | 2.846 | 1 | 0.0023 | 0.0034 | 0.0059 | 0.0086 | 0.0126 | 0.0168 | 85% |
| Pb–Br | 2.849 | 1 | 0.0023 | 0.0035 | 0.0060 | 0.0087 | 0.0128 | 0.0170 | 81% |
| Pb–Br | 2.849 | 1 | 0.0022 | 0.0032 | 0.0054 | 0.0078 | 0.0114 | 0.0152 | 77% |
| Pb–Br | 2.850 | 1 | 0.0022 | 0.0032 | 0.0054 | 0.0078 | 0.0115 | 0.0152 | 77% |
| Pb–Br | 2.851 | 1 | 0.0022 | 0.0032 | 0.0054 | 0.0078 | 0.0116 | 0.0153 | 77% |
| Pb–Br | 2.851 | 1 | 0.0023 | 0.0035 | 0.0060 | 0.0087 | 0.0129 | 0.0170 | 81% |
| Pb–Br | 2.853 | 1 | 0.0023 | 0.0035 | 0.0061 | 0.0088 | 0.0130 | 0.0173 | 81% |
| Pb–Br | 2.937 | 1 | 0.0027 | 0.0046 | 0.0083 | 0.0122 | 0.0180 | 0.0240 | 67% |
| Pb–Br | 2.942 | 1 | 0.0028 | 0.0049 | 0.0089 | 0.0131 | 0.0194 | 0.0258 | 71% |
| Pb–Br | 2.945 | 1 | 0.0028 | 0.0050 | 0.0090 | 0.0132 | 0.0196 | 0.0260 | 71% |
| Pb–Br | 2.950 | 1 | 0.0027 | 0.0048 | 0.0086 | 0.0126 | 0.0187 | 0.0248 | 66% |
| Pb–Br | 2.951 | 1 | 0.0027 | 0.0048 | 0.0086 | 0.0126 | 0.0187 | 0.0249 | 66% |
| Pb–Br | 2.953 | 1 | 0.0029 | 0.0052 | 0.0094 | 0.0138 | 0.0205 | 0.0273 | 70% |
| Pb–Br | 3.154 | 1 | 0.0035 | 0.0074 | 0.0138 | 0.0205 | 0.0305 | 0.0406 | 53% |
| Pb–Br | 3.158 | 1 | 0.0035 | 0.0075 | 0.0141 | 0.0208 | 0.0310 | 0.0413 | 52% |
| Pb–Br | 3.161 | 1 | 0.0035 | 0.0075 | 0.0141 | 0.0208 | 0.0311 | 0.0413 | 53% |
| Pb–Br | 3.240 | 1 | 0.0038 | 0.0084 | 0.0158 | 0.0234 | 0.0349 | 0.0464 | 42% |
| Pb–Br | 3.241 | 1 | 0.0038 | 0.0083 | 0.0155 | 0.0230 | 0.0342 | 0.0456 | 44% |
| Pb–Br | 3.251 | 1 | 0.0038 | 0.0084 | 0.0158 | 0.0234 | 0.0349 | 0.0464 | 43% |
| Pb–Br | 3.253 | 1 | 0.0035 | 0.0073 | 0.0135 | 0.0200 | 0.0298 | 0.0397 | 42% |
| Pb–Br | 3.265 | 1 | 0.0035 | 0.0075 | 0.0140 | 0.0207 | 0.0308 | 0.0410 | 40% |
| Pb–Br | 3.272 | 1 | 0.0035 | 0.0075 | 0.0140 | 0.0208 | 0.0309 | 0.0412 | 41% |
| Pb–Br | 3.297 | 1 | 0.0041 | 0.0099 | 0.0188 | 0.0279 | 0.0416 | 0.0554 | 35% |
| Pb–Br | 3.297 | 1 | 0.0041 | 0.0099 | 0.0188 | 0.0278 | 0.0416 | 0.0554 | 35% |
| Pb–Br | 3.303 | 1 | 0.0042 | 0.0102 | 0.0194 | 0.0288 | 0.0430 | 0.0572 | 34% |
| Pb–Br | 3.337 | 1 | 0.0037 | 0.0077 | 0.0143 | 0.0212 | 0.0317 | 0.0421 | 48% |
| Pb–Br | 3.342 | 1 | 0.0037 | 0.0078 | 0.0146 | 0.0216 | 0.0322 | 0.0429 | 47% |
| Pb–Br | 3.346 | 1 | 0.0037 | 0.0080 | 0.0149 | 0.0221 | 0.0330 | 0.0439 | 46% |
| Pb–Br | 3.354 | 1 | 0.0038 | 0.0085 | 0.0160 | 0.0238 | 0.0355 | 0.0472 | 35% |
| Pb–Br | 3.368 | 1 | 0.0039 | 0.0089 | 0.0167 | 0.0248 | 0.0370 | 0.0493 | 33% |
| Pb–Br | 3.371 | 1 | 0.0039 | 0.0088 | 0.0167 | 0.0248 | 0.0369 | 0.0492 | 34% |
| Pb–Br | 3.420 | 1 | 0.0061 | 0.0183 | 0.0356 | 0.0532 | 0.0796 | 0.1060 | 8% |
| Pb–Br | 3.423 | 1 | 0.0062 | 0.0186 | 0.0361 | 0.0539 | 0.0807 | 0.1075 | 8% |
| Pb–Br | 3.424 | 1 | 0.0061 | 0.0184 | 0.0358 | 0.0533 | 0.0798 | 0.1063 | 8% |
| Pb–Br | 3.455 | 1 | 0.0040 | 0.0089 | 0.0168 | 0.0249 | 0.0372 | 0.0495 | 35% |
| Pb–Br | 3.462 | 1 | 0.0041 | 0.0091 | 0.0173 | 0.0256 | 0.0382 | 0.0509 | 34% |
| Pb–Br | 3.473 | 1 | 0.0041 | 0.0093 | 0.0177 | 0.0262 | 0.0391 | 0.0520 | 33% |
| Pb–Br | 3.599 | 1 | 0.0056 | 0.0180 | 0.0351 | 0.0523 | 0.0783 | 0.1043 | 7% |
| Pb–Br | 3.600 | 1 | 0.0056 | 0.0178 | 0.0346 | 0.0515 | 0.0771 | 0.1027 | 8% |
| Pb–Br | 3.605 | 1 | 0.0057 | 0.0183 | 0.0357 | 0.0532 | 0.0796 | 0.1061 | 6% |

Where a shell is narrow, a measurement sees its thermal σ² and the static variance of its lengths added together. By kind, and split at any gap of over 0.2 Å, these are:

| Pair | Contacts in the primitive cell | Mean length (Å) | Static variance (Å²) | Thermal σ² at 20 K (Å²) | At 300 K | Range of lengths (Å) | Range of σ² at 300 K |
| --- | --- | --- | --- | --- | --- | --- | --- |
| Zn–Br | 24 | 2.434 | 0.0029 | 0.0025 | 0.0064 | 2.357 to 2.519 | 0.0040 to 0.0098 |
| La–Br | 32 | 3.066 | 0.0144 | 0.0027 | 0.0112 | 2.944 to 3.427 | 0.0069 to 0.0374 |
| Ce–Br | 16 | 3.047 | 0.0177 | 0.0028 | 0.0123 | 2.918 to 3.448 | 0.0070 to 0.0485 |
| Pb–Br from 2.83 Å | 18 | 2.879 | 0.0023 | 0.0024 | 0.0099 | 2.834 to 2.953 | 0.0078 to 0.0138 |
| Pb–Br from 3.15 Å | 27 | 3.351 | 0.0156 | 0.0043 | 0.0300 | 3.154 to 3.605 | 0.0200 to 0.0539 |

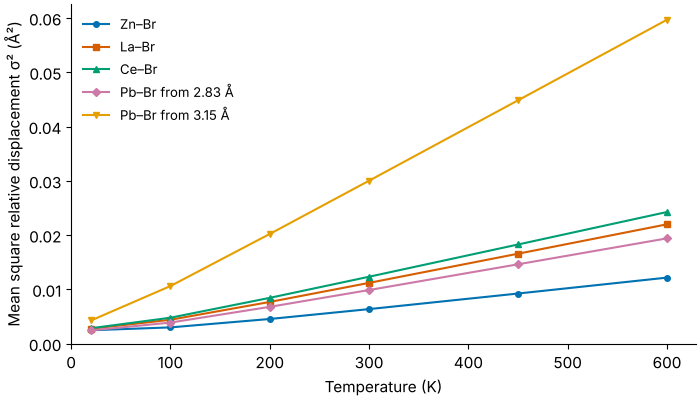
The mean σ² of each kind of near contact in F1. A stiff bond has a small value that rises slowly.

### Pair distribution

Every pair within 13.5 Å adds a Gaussian of variance σ² at its distance. With ρᵢⱼ(r) the pairs of two elements per Å and per atom, each counted from both of its atoms, ρ the atoms per Å³ and w an element's weight, G(r) = Σ wᵢ·wⱼ·ρᵢⱼ(r)/(⟨w⟩²·r) − 4πr·ρ. Here ρ = 1/29.844. For X-rays w is taken as the atomic number, and for neutrons it is the natural element's scattering length in pymatgen's table. At 300 K, in 1/Å²:

| r (Å) | X-rays | neutrons |
| --- | --- | --- |
| 1.20 | −0.51 | −0.51 |
| 1.30 | −0.55 | −0.55 |
| 1.40 | −0.59 | −0.59 |
| 1.50 | −0.63 | −0.63 |
| 1.60 | −0.67 | −0.67 |
| 1.70 | −0.72 | −0.72 |
| 1.80 | −0.76 | −0.76 |
| 1.90 | −0.80 | −0.80 |
| 2.00 | −0.84 | −0.84 |
| 2.10 | −0.88 | −0.88 |
| 2.20 | −0.90 | −0.90 |
| 2.30 | −0.61 | −0.50 |
| 2.40 | −0.15 | 0.11 |
| 2.50 | −0.49 | −0.33 |
| 2.60 | −0.88 | −0.83 |
| 2.70 | −0.73 | −0.81 |
| 2.80 | 0.23 | −0.07 |
| 2.90 | 1.30 | 0.81 |
| 3.00 | 1.52 | 1.06 |
| 3.10 | 0.80 | 0.47 |
| 3.20 | 0.12 | −0.12 |
| 3.30 | −0.03 | −0.20 |
| 3.40 | 0.09 | 0.08 |
| 3.50 | 0.36 | 0.61 |
| 3.60 | 0.65 | 1.14 |
| 3.70 | 0.81 | 1.43 |
| 3.80 | 0.72 | 1.38 |
| 3.90 | 0.43 | 1.02 |
| 4.00 | 0.13 | 0.62 |
| 4.10 | −0.07 | 0.32 |
| 4.20 | −0.23 | 0.06 |
| 4.30 | −0.43 | −0.23 |
| 4.40 | −0.64 | −0.51 |
| 4.50 | −0.79 | −0.76 |
| 4.60 | −0.80 | −0.90 |
| 4.70 | −0.69 | −0.92 |
| 4.80 | −0.63 | −0.92 |
| 4.90 | −0.57 | −0.90 |
| 5.00 | −0.36 | −0.78 |
| 5.10 | −0.03 | −0.58 |
| 5.20 | 0.23 | −0.38 |
| 5.30 | 0.24 | −0.28 |
| 5.40 | 0.06 | −0.27 |
| 5.50 | −0.02 | −0.13 |
| 5.60 | 0.23 | 0.25 |
| 5.70 | 0.64 | 0.72 |
| 5.80 | 0.88 | 0.96 |
| 5.90 | 0.78 | 0.84 |
| 6.00 | 0.47 | 0.52 |
| 6.10 | 0.15 | 0.19 |
| 6.20 | −0.04 | −0.01 |
| 6.30 | −0.08 | −0.08 |
| 6.40 | −0.06 | −0.09 |
| 6.50 | −0.04 | −0.08 |
| 6.60 | 0.02 | −0.02 |
| 6.70 | 0.18 | 0.17 |
| 6.80 | 0.40 | 0.44 |
| 6.90 | 0.53 | 0.63 |
| 7.00 | 0.40 | 0.58 |
| 7.10 | 0.03 | 0.29 |
| 7.20 | −0.39 | −0.09 |
| 7.30 | −0.70 | −0.38 |
| 7.40 | −0.78 | −0.47 |
| 7.50 | −0.60 | −0.31 |
| 7.60 | −0.23 | 0.01 |
| 7.70 | 0.17 | 0.31 |
| 7.80 | 0.38 | 0.39 |
| 7.90 | 0.34 | 0.22 |
| 8.00 | 0.21 | −0.04 |

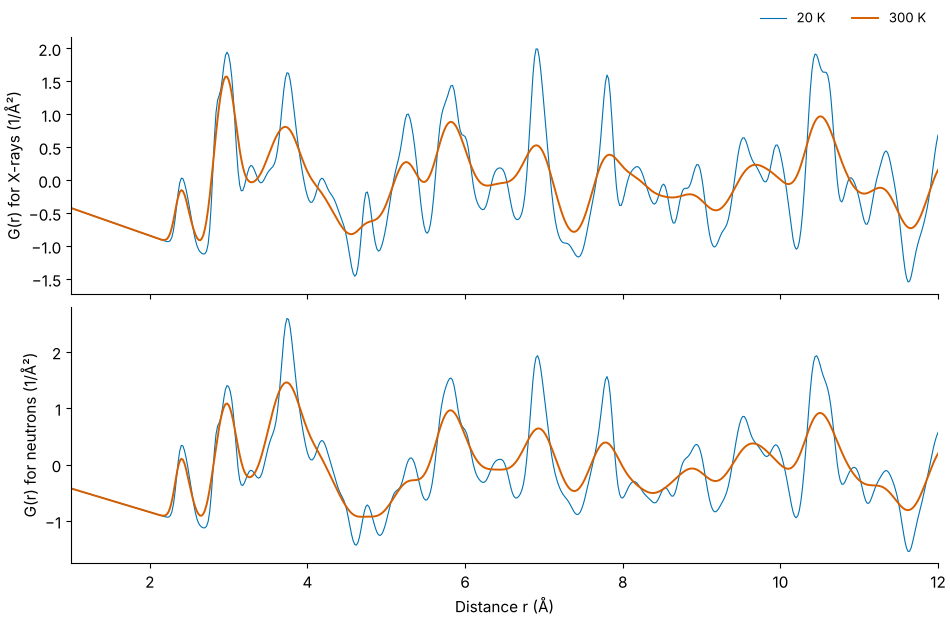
The reduced pair distribution function of F1 at 20 and 300 K, weighted for X-rays and for neutrons. The peaks' widths come from harmonic vibration alone, with no instrument's blur.

### Kinetic energies and isotopes

An atom's kinetic energy K is half of its share of every mode's energy, and its mean force constant is its mass times its mean square angular frequency. K exceeds the classical 3kT/2 by an amount that, when hot, goes as the force constant over the mass, so among one element's sites the stiffest draws the heavy isotopes most. Modes too soft to count elsewhere are given their classical energy here. For a nominal isotope one unit heavier than the element's mean mass m, whether or not it has one, ln β = (K/kT − 3/2)/(m + 1), to first order in the mass. For the first site below at 300 K that is (40.801/25.852 − 1.5)/(65.38 + 1) = 1.18×10⁻³. Between two phases at equilibrium the difference of their 1000 ln β is the vibrational part of the fractionation, per thousand. In the heaviest elements the nucleus's size matters more.

| Element | Atoms | Nearest neighbour (Å) | K at 20 K (meV) | K at 300 K | K at 600 K | Force constant (N/m) | 1000 ln β at 300 K | At 600 K |
| --- | --- | --- | --- | --- | --- | --- | --- | --- |
| Zn | 1 | 2.357 | 13.720 | 40.801 | 78.581 | 107 | 1.18 | 0.30 |
| Zn | 1 | 2.378 | 13.256 | 40.690 | 78.524 | 101 | 1.11 | 0.28 |
| Zn | 1 | 2.358 | 13.688 | 40.791 | 78.576 | 106 | 1.17 | 0.30 |
| Zn | 1 | 2.379 | 13.211 | 40.674 | 78.516 | 100 | 1.10 | 0.28 |
| Zn | 1 | 2.357 | 13.703 | 40.797 | 78.579 | 107 | 1.18 | 0.30 |
| Zn | 1 | 2.378 | 13.265 | 40.693 | 78.526 | 101 | 1.12 | 0.28 |
| Br | 1 | 2.942 | 8.976 | 39.580 | 77.959 | 51 | 0.38 | 0.10 |
| Br | 1 | 2.846 | 9.504 | 39.688 | 78.013 | 58 | 0.43 | 0.11 |
| Br | 1 | 2.357 | 10.018 | 39.908 | 78.127 | 73 | 0.54 | 0.14 |
| Br | 1 | 2.986 | 8.986 | 39.566 | 77.952 | 50 | 0.38 | 0.09 |
| Br | 1 | 2.392 | 10.277 | 39.921 | 78.132 | 73 | 0.55 | 0.14 |
| Br | 1 | 2.465 | 10.136 | 39.828 | 78.085 | 67 | 0.50 | 0.13 |
| Br | 1 | 2.835 | 9.135 | 39.632 | 77.986 | 55 | 0.41 | 0.10 |
| Br | 1 | 2.505 | 10.774 | 39.929 | 78.135 | 74 | 0.55 | 0.14 |
| Br | 1 | 3.011 | 10.199 | 39.750 | 78.045 | 62 | 0.46 | 0.12 |
| Br | 1 | 3.018 | 9.921 | 39.696 | 78.017 | 59 | 0.44 | 0.11 |
| Br | 1 | 2.379 | 10.043 | 39.918 | 78.131 | 73 | 0.54 | 0.14 |
| Br | 1 | 2.440 | 9.893 | 39.792 | 78.067 | 65 | 0.48 | 0.12 |
| Br | 1 | 2.378 | 10.025 | 39.913 | 78.129 | 73 | 0.54 | 0.14 |
| Br | 1 | 2.951 | 9.197 | 39.616 | 77.977 | 53 | 0.40 | 0.10 |
| Br | 1 | 2.918 | 8.923 | 39.569 | 77.954 | 50 | 0.38 | 0.10 |
| Br | 1 | 2.837 | 9.470 | 39.683 | 78.011 | 58 | 0.43 | 0.11 |
| Br | 1 | 2.358 | 10.026 | 39.906 | 78.126 | 72 | 0.54 | 0.14 |
| Br | 1 | 2.961 | 8.939 | 39.555 | 77.946 | 49 | 0.37 | 0.09 |
| Br | 1 | 2.393 | 10.293 | 39.923 | 78.133 | 73 | 0.55 | 0.14 |
| Br | 1 | 2.465 | 10.147 | 39.831 | 78.086 | 67 | 0.50 | 0.13 |
| Br | 1 | 2.846 | 9.064 | 39.614 | 77.977 | 53 | 0.40 | 0.10 |
| Br | 1 | 2.499 | 10.758 | 39.935 | 78.138 | 74 | 0.55 | 0.14 |
| Br | 1 | 2.989 | 10.192 | 39.747 | 78.043 | 62 | 0.46 | 0.12 |
| Br | 1 | 3.041 | 9.922 | 39.698 | 78.018 | 59 | 0.44 | 0.11 |
| Br | 1 | 2.378 | 10.050 | 39.920 | 78.133 | 73 | 0.55 | 0.14 |
| Br | 1 | 2.436 | 9.909 | 39.801 | 78.071 | 65 | 0.49 | 0.12 |
| Br | 1 | 2.419 | 10.202 | 39.866 | 78.104 | 70 | 0.52 | 0.13 |
| Br | 1 | 2.938 | 9.191 | 39.614 | 77.976 | 53 | 0.40 | 0.10 |
| Br | 1 | 2.944 | 8.963 | 39.578 | 77.958 | 51 | 0.38 | 0.10 |
| Br | 1 | 2.838 | 9.462 | 39.680 | 78.009 | 58 | 0.43 | 0.11 |
| Br | 1 | 2.357 | 10.015 | 39.906 | 78.126 | 72 | 0.54 | 0.14 |
| Br | 1 | 2.990 | 8.953 | 39.559 | 77.948 | 50 | 0.37 | 0.09 |
| Br | 1 | 2.393 | 10.283 | 39.920 | 78.132 | 73 | 0.55 | 0.14 |
| Br | 1 | 2.467 | 10.169 | 39.833 | 78.087 | 67 | 0.50 | 0.13 |
| Br | 1 | 2.834 | 9.141 | 39.633 | 77.986 | 55 | 0.41 | 0.10 |
| Br | 1 | 2.502 | 10.802 | 39.935 | 78.138 | 74 | 0.55 | 0.14 |
| Br | 1 | 3.010 | 10.197 | 39.750 | 78.044 | 62 | 0.46 | 0.12 |
| Br | 1 | 3.042 | 9.924 | 39.698 | 78.018 | 59 | 0.44 | 0.11 |
| Br | 1 | 2.418 | 10.188 | 39.865 | 78.104 | 70 | 0.52 | 0.13 |
| Br | 1 | 2.436 | 9.906 | 39.799 | 78.071 | 65 | 0.49 | 0.12 |
| Br | 1 | 2.423 | 10.190 | 39.858 | 78.100 | 69 | 0.52 | 0.13 |
| Br | 1 | 2.937 | 9.187 | 39.625 | 77.982 | 54 | 0.41 | 0.10 |
| La | 1 | 2.946 | 10.386 | 39.861 | 78.101 | 120 | 0.30 | 0.08 |
| La | 1 | 2.945 | 10.172 | 39.826 | 78.084 | 116 | 0.29 | 0.07 |
| La | 1 | 2.946 | 10.380 | 39.861 | 78.101 | 120 | 0.30 | 0.08 |
| La | 1 | 2.944 | 10.177 | 39.826 | 78.084 | 116 | 0.29 | 0.07 |
| Ce | 1 | 2.918 | 10.236 | 39.828 | 78.085 | 118 | 0.29 | 0.07 |
| Ce | 1 | 2.918 | 10.035 | 39.800 | 78.070 | 114 | 0.28 | 0.07 |
| Pb | 1 | 2.834 | 5.979 | 39.157 | 77.746 | 63 | 0.07 | 0.02 |
| Pb | 1 | 2.837 | 6.039 | 39.161 | 77.748 | 63 | 0.07 | 0.02 |
| Pb | 1 | 2.835 | 5.985 | 39.158 | 77.747 | 63 | 0.07 | 0.02 |
| Pb | 1 | 2.838 | 6.063 | 39.164 | 77.750 | 64 | 0.07 | 0.02 |
| Pb | 1 | 2.846 | 5.972 | 39.155 | 77.745 | 62 | 0.07 | 0.02 |
| Pb | 1 | 2.846 | 6.039 | 39.160 | 77.748 | 63 | 0.07 | 0.02 |

## Limits

As a test, six supercells were drawn from the harmonic phonons' own distribution of displacements, with zero-point motion. This is the rms force that the harmonic constants miss in them, as a share of the whole, at the first of 100, 300 and 600 K where it passes 40%. The test's supercell is smaller than the phonons', and has harmonic constants of its own. A large share need not shift an element's mean frequency much.

| T (K) | All atoms of F1 | Zn | Br | La | Ce | Pb |
| --- | --- | --- | --- | --- | --- | --- |
| 300 | 34% | 40% | 33% | 29% | 37% | 39% |
| 600 | 44% | 44% | 44% | 42% | 40% | 50% |

The motion is harmonic, so the peaks are symmetric. These values have no error bar of their own. The potential has no spins, so magnetic order, its heat capacity and its coupling to the lattice are left out. In F1 44% of the rms force at 600 K isn't harmonic, so its values at that temperature and above are rough. For Zn in F1 40% of the rms force isn't harmonic at 300 K, so that element's motion is rough from there. No separate long-range electric term is added to the phonons, so the splitting of longitudinal from transverse optical modes is missing at Γ and rough near it. The Pb–Br shell has no clear end, as the next distance after 3.605 Å is 3.824 Å.
